# Bound pairs of defects: Ca5Mg4H14S2, polymorph F1

The nominal charges in Ca5Mg4H14S2 are Ca +2, Mg +2, H -1 and S -2.

Defects of opposite charge attract, and two antisites that undo each other can sit side by side. So the cheapest neutral exchanges or pairs of vacancies were put in one cell and relaxed, the first on its chosen site and the second on the nearest site of its kind. A vacancy near its own interstitial wasn't tried. Such a pair may heal, but where it doesn't it can be much cheaper than the two apart. Such a cell is neutral, but its dipole still meets its images. That is taken away as for two point charges, of the size that the two have when apart, in the static permittivity, and half of it joins the error bar, taken at their nominal charges if those are larger.

The supercell of 100 atoms, the settings of VASP's r²SCAN+rVV10, the formation energy and the crystal's chemical potentials are those of the native point defects. There the perfect cell's energy was −528.1602 eV, and HSE06's band edges gave E_v = 1.150 eV and a gap of 3.73 eV.

## The Ca-on-Mg antisite with the Mg-on-Ca antisite

The two sites are 3.19 Å apart in the perfect crystal. VASP printed this energy after each step of the relaxation, in eV, and then these last iterations.

```
   1 F= -.52671714E+03 E0= -.52671714E+03  d E =-.509116E-46
   1 F= -.52753786E+03 E0= -.52753786E+03  d E =-.527538E+03
   2 F= -.52766290E+03 E0= -.52766290E+03  d E =-.527663E+03
   3 F= -.52776016E+03 E0= -.52776016E+03  d E =-.527760E+03
   4 F= -.52776845E+03 E0= -.52776845E+03  d E =-.527768E+03
   5 F= -.52778024E+03 E0= -.52778024E+03  d E =-.527780E+03
   6 F= -.52777397E+03 E0= -.52777397E+03  d E =-.527774E+03
   7 F= -.52778046E+03 E0= -.52778046E+03  d E =-.527780E+03
   8 F= -.52778116E+03 E0= -.52778116E+03  d E =-.527781E+03
   9 F= -.52778375E+03 E0= -.52778375E+03  d E =-.527784E+03
  10 F= -.52778419E+03 E0= -.52778419E+03  d E =-.527784E+03
  11 F= -.52778515E+03 E0= -.52778515E+03  d E =-.527785E+03
   1 F= -.52778556E+03 E0= -.52778556E+03  d E =-.832974E-11

       N       E                     dE             d eps       ncg     rms          rms(c)
DAV:   1    -0.527848348840E+03   -0.52785E+03   -0.16206E+00   400   0.409E+00    0.158E+00
DAV:   2    -0.527798265158E+03    0.50084E-01   -0.15958E-01   368   0.146E+00    0.626E-01
DAV:   3    -0.527784686214E+03    0.13579E-01   -0.65682E-02   388   0.928E-01    0.183E-01
DAV:   4    -0.527785540966E+03   -0.85475E-03   -0.14164E-02   384   0.290E-01    0.164E-01
DAV:   5    -0.527785563166E+03   -0.22199E-04   -0.77746E-04   288   0.658E-02
   1 F= -.52778556E+03 E0= -.52778556E+03  d E =-.832974E-11

  free  energy   TOTEN  =      -527.78556317 eV
  energy  without entropy=     -527.78556317  energy(sigma->0) =     -527.78556317
```

With the other k-point the same atoms gave this.

```
   1 F= -.52775527E+03 E0= -.52775527E+03  d E =-.539680E-32
```

Among the native defects, the two relaxed states gave these values.

| State | E_defect − E_perfect (eV) | Far atoms' constant (V) | E_corr (eV) | E_f against the pure elements, at E_F = 0 (eV) |
|---|---|---|---|---|
| Ca-on-Mg antisite at 0 | −3.722 | 0.000 | 0.000 | −1.00 |
| Mg-on-Ca antisite at 0 | 4.140 | 0.000 | 0.000 | 1.42 |

The pair's cell lies −527.7856 − (−528.1602) = 0.375 eV from the perfect one, and its largest force ended at 0.023 eV/Å. The relaxation and the second sampling of k took 13 min of wall time on 16 CPU cores. Far apart the two are cheapest at charges 0 and 0, where they cost (−3.722) + (0.000) + (4.140) + (0.000) = 0.418 eV, counting each one's difference and its correction. Their binding energy is 0.418 − (0.375) = 0.04 ± 0.01 eV, where a positive value means that they attract. The error bar covers the k-points, the corrections and the three relaxations, and leaves out strain between images and the functional. An exchange adds and removes nothing, so the pair costs 0.37 eV under any conditions.

## The H-on-S antisite with the S-on-H antisite

The two sites are 3.01 Å apart in the perfect crystal. VASP printed this energy after each step of the relaxation, in eV, and then these last iterations.

```
   1 F= -.52370112E+03 E0= -.52370112E+03  d E =-.776124E-16
   1 F= -.52493113E+03 E0= -.52493113E+03  d E =-.524931E+03
   2 F= -.52576846E+03 E0= -.52576846E+03  d E =-.525768E+03
   3 F= -.52616221E+03 E0= -.52616221E+03  d E =-.526162E+03
   4 F= -.52634366E+03 E0= -.52634366E+03  d E =-.526344E+03
   5 F= -.52641294E+03 E0= -.52641294E+03  d E =-.526413E+03
   6 F= -.52645759E+03 E0= -.52645759E+03  d E =-.526458E+03
   7 F= -.52647280E+03 E0= -.52647280E+03  d E =-.526473E+03
   8 F= -.52649173E+03 E0= -.52649173E+03  d E =-.526492E+03
   9 F= -.52649814E+03 E0= -.52649814E+03  d E =-.526498E+03
  10 F= -.52650724E+03 E0= -.52650724E+03  d E =-.526507E+03
  11 F= -.52651056E+03 E0= -.52651056E+03  d E =-.526511E+03
  12 F= -.52651552E+03 E0= -.52651552E+03  d E =-.526516E+03
  13 F= -.52651835E+03 E0= -.52651835E+03  d E =-.526518E+03
  14 F= -.52652209E+03 E0= -.52652209E+03  d E =-.526522E+03
  15 F= -.52652428E+03 E0= -.52652428E+03  d E =-.526524E+03
  16 F= -.52652799E+03 E0= -.52652799E+03  d E =-.526528E+03
  17 F= -.52653348E+03 E0= -.52653348E+03  d E =-.526533E+03
  18 F= -.52654947E+03 E0= -.52654947E+03  d E =-.526549E+03
  19 F= -.52655900E+03 E0= -.52655900E+03  d E =-.526559E+03
  20 F= -.52658452E+03 E0= -.52658452E+03  d E =-.526585E+03
  21 F= -.52662422E+03 E0= -.52662422E+03  d E =-.526624E+03
  22 F= -.52662606E+03 E0= -.52662606E+03  d E =-.526626E+03
  23 F= -.52666285E+03 E0= -.52666285E+03  d E =-.526663E+03
  24 F= -.52671014E+03 E0= -.52671014E+03  d E =-.526710E+03
  25 F= -.52674338E+03 E0= -.52674338E+03  d E =-.526743E+03
  26 F= -.52675314E+03 E0= -.52675314E+03  d E =-.526753E+03
  27 F= -.52676766E+03 E0= -.52676766E+03  d E =-.526768E+03
  28 F= -.52677386E+03 E0= -.52677386E+03  d E =-.526774E+03
  29 F= -.52677985E+03 E0= -.52677985E+03  d E =-.526780E+03
  30 F= -.52678246E+03 E0= -.52678246E+03  d E =-.526782E+03
  31 F= -.52678461E+03 E0= -.52678461E+03  d E =-.526785E+03
  32 F= -.52678574E+03 E0= -.52678574E+03  d E =-.526786E+03
   1 F= -.52678696E+03 E0= -.52678696E+03  d E =-.409029E-62

       N       E                     dE             d eps       ncg     rms          rms(c)
DAV:   1    -0.526924966322E+03   -0.52692E+03   -0.33703E+00   416   0.586E+00    0.204E+00
DAV:   2    -0.526813665264E+03    0.11130E+00   -0.33366E-01   372   0.210E+00    0.873E-01
DAV:   3    -0.526784782191E+03    0.28883E-01   -0.15575E-01   400   0.147E+00    0.219E-01
DAV:   4    -0.526786922388E+03   -0.21402E-02   -0.28422E-02   384   0.423E-01    0.203E-01
DAV:   5    -0.526786960651E+03   -0.38262E-04   -0.17190E-03   440   0.101E-01
   1 F= -.52678696E+03 E0= -.52678696E+03  d E =-.409029E-62

  free  energy   TOTEN  =      -526.78696065 eV
  energy  without entropy=     -526.78696065  energy(sigma->0) =     -526.78696065
```

With the other k-point the same atoms gave this.

```
   1 F= -.52678550E+03 E0= -.52678550E+03  d E =-.192732E-58
```

Among the native defects, the two relaxed states gave these values.

| State | E_defect − E_perfect (eV) | Far atoms' constant (V) | E_corr (eV) | E_f against the pure elements, at E_F = 0 (eV) |
|---|---|---|---|---|
| H-on-S antisite at +1 | 4.387 | 0.170 | −0.030 | 1.03 |
| S-on-H antisite at −1 | −3.220 | −0.138 | 0.002 | 0.11 |

The pair's cell lies −526.7870 − (−528.1602) = 1.373 eV from the perfect one, and its largest force ended at 0.033 eV/Å. The relaxation and the second sampling of k took 25 min of wall time on 16 CPU cores. Far apart the two are cheapest at charges +1 and −1, where they cost (4.387) + (−0.030) + (−3.220) + (0.002) = 1.139 eV, counting each one's difference and its correction. Two such point charges attract by 0.396 eV among their images and by 0.382 eV alone, so +0.014 eV is added to the pair's cell. Their binding energy is 1.139 − (1.387) = −0.25 ± 0.19 eV, where a positive value means that they attract. The error bar covers the k-points, the corrections and the three relaxations, and leaves out strain between images and the functional. An exchange adds and removes nothing, so the pair costs 1.39 eV under any conditions.

## The Mg vacancy with the S vacancy

The two sites are 5.00 Å apart in the perfect crystal. VASP printed this energy after each step of the relaxation, in eV, and then these last iterations.

```
   1 F= -.50651658E+03 E0= -.50651548E+03  d E =-.220272E-02
   1 F= -.50888587E+03 E0= -.50888587E+03  d E =-.508886E+03
   2 F= -.50953458E+03 E0= -.50953458E+03  d E =-.509535E+03
   3 F= -.50980366E+03 E0= -.50980366E+03  d E =-.509804E+03
   4 F= -.50986875E+03 E0= -.50986875E+03  d E =-.509869E+03
   5 F= -.51008789E+03 E0= -.51008789E+03  d E =-.510088E+03
   6 F= -.51025613E+03 E0= -.51025613E+03  d E =-.510256E+03
   7 F= -.51043496E+03 E0= -.51043496E+03  d E =-.510435E+03
   8 F= -.51057452E+03 E0= -.51057452E+03  d E =-.510575E+03
   9 F= -.51068141E+03 E0= -.51068141E+03  d E =-.510681E+03
  10 F= -.51078000E+03 E0= -.51078000E+03  d E =-.510780E+03
  11 F= -.51083576E+03 E0= -.51083576E+03  d E =-.510836E+03
  12 F= -.51090595E+03 E0= -.51090595E+03  d E =-.510906E+03
  13 F= -.51097826E+03 E0= -.51097826E+03  d E =-.510978E+03
  14 F= -.51104130E+03 E0= -.51104130E+03  d E =-.511041E+03
  15 F= -.51108526E+03 E0= -.51108526E+03  d E =-.511085E+03
  16 F= -.51110798E+03 E0= -.51110798E+03  d E =-.511108E+03
  17 F= -.51112558E+03 E0= -.51112558E+03  d E =-.511126E+03
  18 F= -.51112906E+03 E0= -.51112906E+03  d E =-.511129E+03
  19 F= -.51113672E+03 E0= -.51113672E+03  d E =-.511137E+03
  20 F= -.51114006E+03 E0= -.51114006E+03  d E =-.511140E+03
  21 F= -.51114402E+03 E0= -.51114402E+03  d E =-.511144E+03
  22 F= -.51114497E+03 E0= -.51114497E+03  d E =-.511145E+03
  23 F= -.51114669E+03 E0= -.51114669E+03  d E =-.511147E+03
   1 F= -.51114759E+03 E0= -.51114759E+03  d E =-.208009E-12

       N       E                     dE             d eps       ncg     rms          rms(c)
DAV:   1    -0.511268320568E+03   -0.51127E+03   -0.30963E+00   384   0.562E+00    0.184E+00
DAV:   2    -0.511168469416E+03    0.99851E-01   -0.28336E-01   352   0.193E+00    0.784E-01
DAV:   3    -0.511145765015E+03    0.22704E-01   -0.14312E-01   368   0.133E+00    0.196E-01
DAV:   4    -0.511147575785E+03   -0.18108E-02   -0.18768E-02   384   0.364E-01    0.176E-01
DAV:   5    -0.511147594681E+03   -0.18896E-04   -0.76617E-04   304   0.791E-02
   1 F= -.51114759E+03 E0= -.51114759E+03  d E =-.208009E-12

  free  energy   TOTEN  =      -511.14759468 eV
  energy  without entropy=     -511.14759468  energy(sigma->0) =     -511.14759468
```

With the other k-point the same atoms gave this.

```
   1 F= -.51116331E+03 E0= -.51116331E+03  d E =-.247361E-47
```

Among the native defects, the two relaxed states gave these values.

| State | E_defect − E_perfect (eV) | Far atoms' constant (V) | E_corr (eV) | E_f against the pure elements, at E_F = 0 (eV) |
|---|---|---|---|---|
| Mg vacancy at −2 | 12.094 | 0.087 | 0.731 | 6.50 |
| S vacancy at +2 | 5.098 | 0.163 | 0.231 | −0.25 |

The pair's cell lies −511.1476 − (−528.1602) = 17.013 eV from the perfect one, and its largest force ended at 0.026 eV/Å. The relaxation and the second sampling of k took 14 min of wall time on 16 CPU cores. Far apart the two are cheapest at charges −2 and +2, where they cost (12.094) + (0.731) + (5.098) + (0.231) = 18.155 eV, counting each one's difference and its correction. Two such point charges attract by 1.014 eV among their images and by 0.831 eV alone, so +0.184 eV is added to the pair's cell. Their binding energy is 18.155 − (17.196) = 0.96 ± 0.22 eV, where a positive value means that they attract. The error bar covers the k-points, the corrections and the three relaxations, and leaves out strain between images and the functional. With the removed atoms returned to their reservoirs, the pair costs 1.67 eV when S-rich and 1.67 eV when S-poor.

At the undoped crystal's Fermi level at 600 K a lone defect can take another charge. In their lowest charges there, the two cost 2.63 eV when S-rich and 2.17 eV when S-poor, so against those the neutral pair is bound by 0.96 and 0.50 eV. A charged pair wasn't tried, and could bind more.

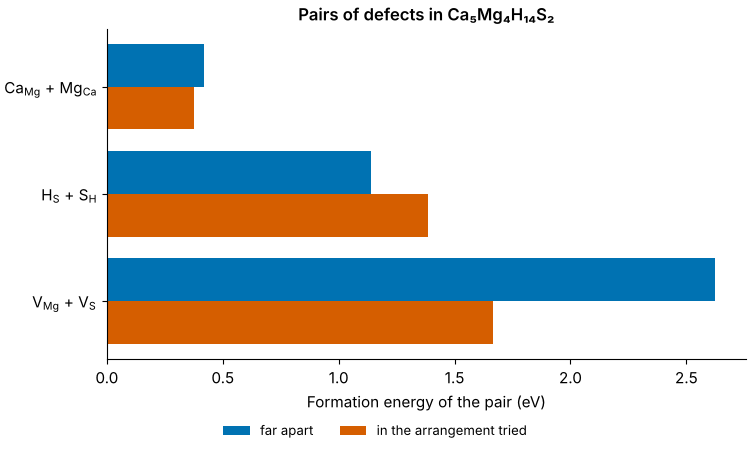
Each neutral pair's formation energy with its two defects far apart, and with the second on the nearest site of its kind to the first one's chosen site, which needn't be the closest pair in the crystal. The difference is their binding energy. A subscript is the site.

One arrangement of each pair was tried: the first defect on its chosen site, and the second on the nearest to that, which needn't be its own best. Another may bind more strongly.
